# The search for the structures of LiScAlPbBr9

The nominal charges in LiScAlPbBr9 are Li +1, Sc +3, Al +3, Pb +2 and Br -1. A search relaxed 34277 starts, in cells of up to 52 atoms, and found 2999 distinct states, numbered from the lowest. These energies come from a learned interatomic potential, not from DFT, and are for static structures at zero pressure. They are in meV per atom above the lowest state. A structure is given by its space group, its conventional cell in Å and degrees, and one atom of each site, with its Wyckoff position and fractional coordinates. Wave vectors and meshes refer to the primitive cell that was calculated, which isn't always the one printed. An atom's neighbours are those within 1.2 times the distance of its nearest, with each distance scaled by the two atoms' covalent radii, and any within the sum of those radii.

## The course of the search

Of the states, 12 lie within 5 meV/atom of the lowest, 48 within 10, 485 within 25, 1775 within 50 and 2996 within 100. After the first search, 3 more lineages each began from starts of their own, and then all were merged. Before the merger the first search ended at 0.0 meV/atom, and the others at 0.0, +4.7 and +15.1. No start reached the lowest state directly: it came from changing or reordering another. Within 50 meV/atom of it, starts reached 1759 states, 1245 of them only once and 152 twice. By the Chao1 estimate about 5061 more in that range were missed.

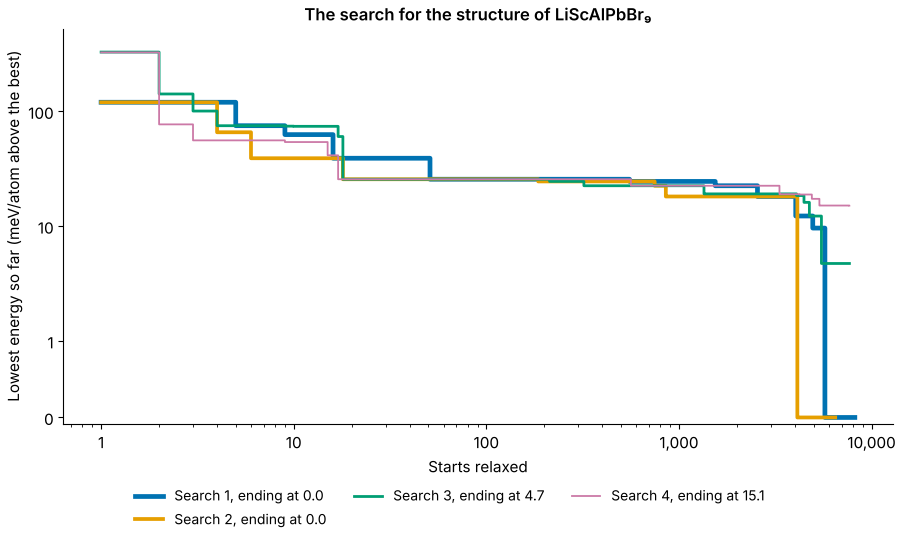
The lowest energy against the number of starts in 4 independent searches, which ended at 0.0, 0.0, 4.7 and 15.1 meV/atom above the lowest state. They were then merged, and 3,960 more starts, not shown, found nothing lower. The energy axis is linear up to 1 meV/atom and logarithmic above.

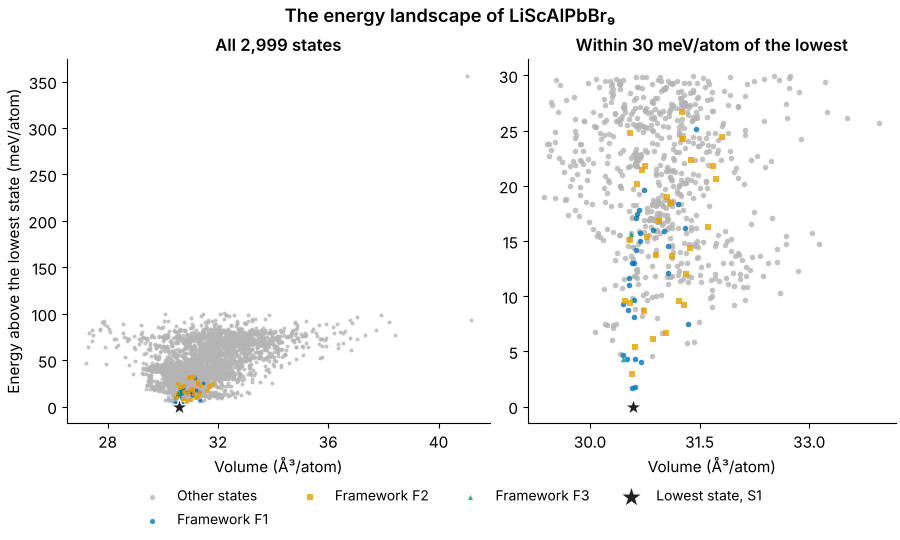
The energy and volume of the 2,999 states that the search relaxed fully, of which 691 lie within 30 meV/atom of the lowest. The lowest, S1, has space group P1 and 30.59 Å³/atom. Only the lower starts were followed to the end, so high states are under-counted. A framework's colour marks any state that loosely matches its geometry, in a cell of any size.

## The low-lying structures

S1, with 26 atoms in the cell that was calculated:
P1; a 6.795, b 7.370, c 16.200, α 83.8, β 80.5, γ 87.6
Li 0.512 0.907 0.536
Li 0.781 0.997 0.998
Sc 0.330 0.167 0.889
Sc 0.236 0.837 0.104
Al 0.624 0.236 0.382
Al 0.960 0.781 0.610
Pb 0.704 0.680 0.227
Pb 0.862 0.317 0.766
Br 0.480 0.319 0.264
Br 0.273 0.149 0.737
Br 0.293 0.853 0.255
Br 0.670 0.980 0.851
Br 0.414 0.159 0.046
Br 0.387 0.241 0.501
Br 0.741 0.934 0.387
Br 0.976 0.328 0.930
Br 0.880 0.428 0.380
Br 0.494 0.480 0.854
Br 0.071 0.524 0.135
Br 0.689 0.605 0.604
Br 0.589 0.677 0.061
Br 0.838 0.078 0.603
Br 0.210 0.745 0.498
Br 0.152 0.847 0.945
Br 0.896 0.025 0.141
Br 0.080 0.688 0.732
Li has 5 or 6 Br at 2.60–2.99 Å; Sc has 6 Br at 2.56–2.72 Å; Al has 4 Br at 2.29–2.33 Å; Pb has 6 or 7 Br at 2.89–3.40 Å.
Volume 30.59 Å³/atom. Energy 0.0 meV/atom.
By those neighbours, no two Li share an anion; the Sc polyhedra share edges with one another and form isolated groups; no two Al share an anion; no two Pb share an anion. All the bonds between cations and anions together form a three-dimensional network.

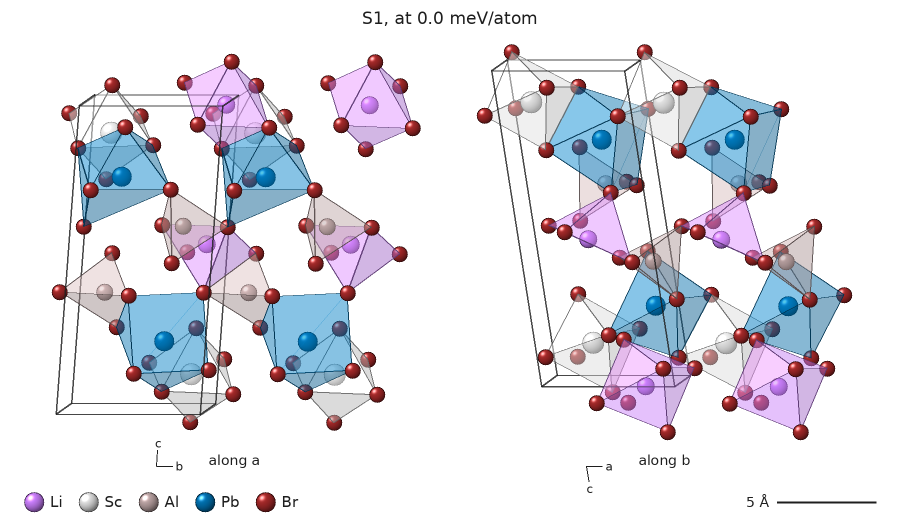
S1, at 0.0 meV/atom, seen along a (left) and along b (right), with its conventional cell outlined. Polyhedra are drawn round Li, Sc, Al and Pb.

S2, with 52 atoms in the cell that was calculated:
P1; a 6.792, b 14.753, c 16.184, α 83.8, β 80.7, γ 87.7
Li 0.878 0.546 0.449
Li 0.602 0.006 0.992
Li 0.326 0.960 0.538
Li 0.602 0.500 0.994
Sc 0.147 0.085 0.886
Sc 0.057 0.421 0.100
Sc 0.150 0.585 0.886
Sc 0.054 0.921 0.101
Al 0.440 0.120 0.380
Al 0.765 0.386 0.607
Al 0.431 0.614 0.378
Al 0.773 0.892 0.609
Pb 0.528 0.341 0.226
Pb 0.676 0.165 0.761
Pb 0.521 0.846 0.223
Pb 0.683 0.660 0.764
Br 0.300 0.162 0.260
Br 0.089 0.077 0.734
Br 0.115 0.429 0.253
Br 0.486 0.992 0.849
Br 0.232 0.081 0.044
Br 0.201 0.126 0.497
Br 0.559 0.467 0.385
Br 0.794 0.166 0.928
Br 0.700 0.214 0.378
Br 0.311 0.242 0.854
Br 0.893 0.264 0.133
Br 0.504 0.292 0.609
Br 0.409 0.340 0.058
Br 0.652 0.538 0.600
Br 0.004 0.380 0.489
Br 0.972 0.425 0.942
Br 0.714 0.015 0.139
Br 0.904 0.344 0.726
Br 0.309 0.660 0.256
Br 0.092 0.577 0.734
Br 0.112 0.929 0.253
Br 0.490 0.491 0.847
Br 0.235 0.581 0.043
Br 0.178 0.628 0.489
Br 0.552 0.968 0.387
Br 0.796 0.665 0.928
Br 0.698 0.703 0.386
Br 0.314 0.742 0.852
Br 0.890 0.764 0.135
Br 0.506 0.803 0.601
Br 0.408 0.841 0.059
Br 0.645 0.039 0.602
Br 0.026 0.878 0.498
Br 0.969 0.925 0.944
Br 0.718 0.514 0.138
Br 0.894 0.846 0.731
Li has 5 or 6 Br at 2.61–2.88 Å; Sc has 6 Br at 2.57–2.71 Å; Al has 4 Br at 2.28–2.33 Å; Pb has 6 or 7 Br at 2.89–3.40 Å.
Volume 30.58 Å³/atom. Energy +0.2 meV/atom.
By those neighbours, no two Li share an anion; the Sc polyhedra share edges with one another and form isolated groups; no two Al share an anion; no two Pb share an anion. All the bonds between cations and anions together form a three-dimensional network.

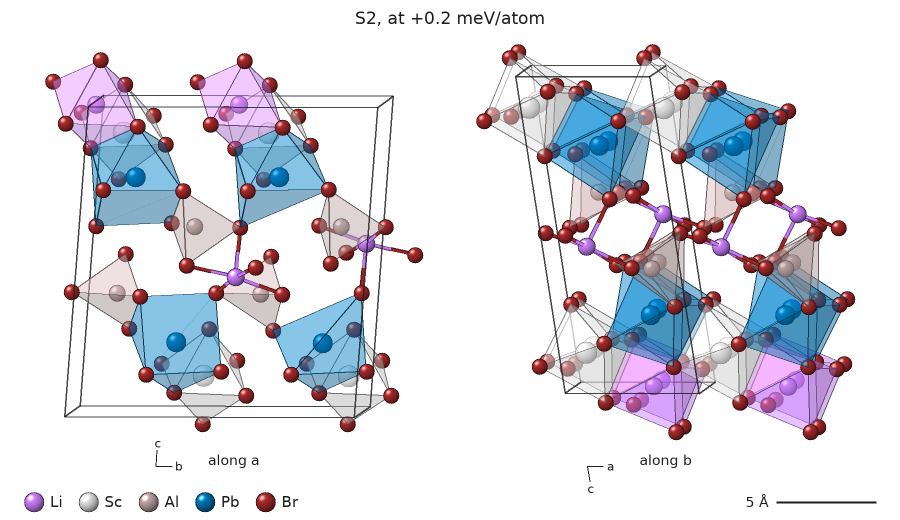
S2, at +0.2 meV/atom, seen along a (left) and along b (right), with its conventional cell outlined. Polyhedra are drawn round Li, Sc, Al and Pb where four to nine neighbours enclose it.

S3, with 52 atoms in the cell that was calculated:
P-1; a 9.754, b 10.270, c 16.234, α 101.1, β 92.0, γ 94.3
Li 2i 0.101 0.203 0.045
Li 1b 0.000 0.000 0.500
Li 1h 0.500 0.500 0.500
Sc 2i 0.812 0.644 0.392
Sc 2i 0.306 0.144 0.393
Al 2i 0.687 0.469 0.886
Al 2i 0.799 0.028 0.111
Pb 2i 0.874 0.205 0.730
Pb 2i 0.613 0.308 0.269
Br 2i 0.801 0.493 0.766
Br 2i 0.831 0.684 0.241
Br 2i 0.043 0.064 0.354
Br 2i 0.766 0.607 0.550
Br 2i 0.829 0.579 0.998
Br 2i 0.992 0.069 0.895
Br 2i 0.565 0.243 0.433
Br 2i 0.660 0.246 0.886
Br 2i 0.883 0.405 0.356
Br 2i 0.859 0.250 0.111
Br 2i 0.930 0.261 0.565
Br 2i 0.519 0.436 0.109
Br 2i 0.455 0.429 0.644
Br 2i 0.316 0.991 0.771
Br 2i 0.324 0.181 0.241
Br 2i 0.261 0.107 0.550
Br 2i 0.323 0.078 0.009
Br 2i 0.387 0.908 0.361
Li has 4 or 6 Br at 2.53–2.83 Å; Sc has 6 Br at 2.56–2.71 Å; Al has 4 Br at 2.28–2.33 Å; Pb has 6 or 7 Br at 2.92–3.45 Å.
Volume 30.57 Å³/atom. Energy +1.7 meV/atom.
By those neighbours, no two Li share an anion; the Sc polyhedra share edges with one another and form isolated groups; no two Al share an anion; no two Pb share an anion. All the bonds between cations and anions together form a three-dimensional network.

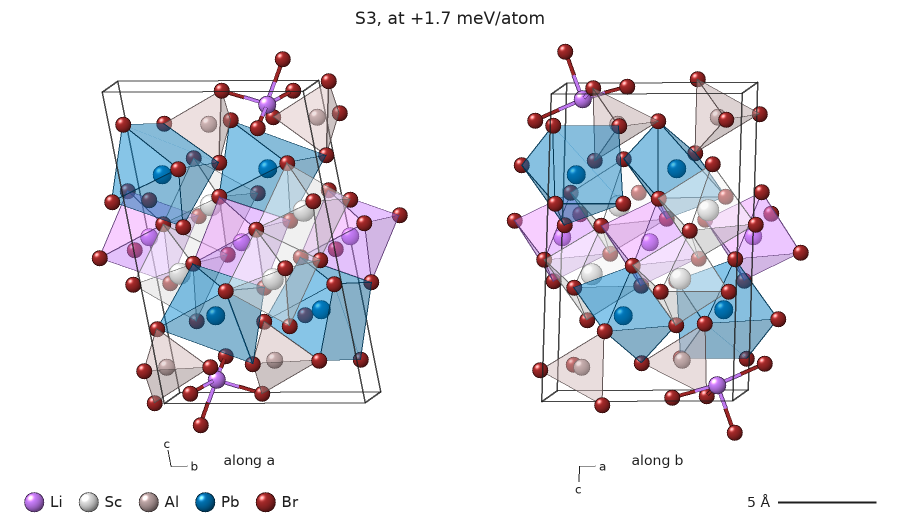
S3, at +1.7 meV/atom, seen along a (left) and along b (right), with its conventional cell outlined. Polyhedra are drawn round Li, Sc, Al and Pb where four to nine neighbours enclose it.

S4, with 52 atoms in the cell that was calculated:
P1; a 7.297, b 13.621, c 16.564, α 103.1, β 95.3, γ 93.0
Li 0.055 0.414 0.527
Li 0.939 0.796 0.995
Li 0.342 0.916 0.489
Li 0.942 0.295 0.996
Sc 0.773 0.518 0.888
Sc 0.105 0.074 0.103
Sc 0.775 0.018 0.889
Sc 0.104 0.572 0.101
Al 0.706 0.405 0.383
Al 0.145 0.689 0.602
Al 0.713 0.899 0.387
Al 0.149 0.185 0.609
Pb 0.260 0.366 0.225
Pb 0.626 0.726 0.764
Pb 0.256 0.863 0.222
Pb 0.628 0.226 0.766
Br 0.269 0.230 0.061
Br 0.795 0.418 0.737
Br 0.083 0.174 0.252
Br 0.965 0.671 0.850
Br 0.782 0.134 0.045
Br 0.708 0.350 0.505
Br 0.513 0.530 0.378
Br 0.610 0.859 0.928
Br 0.619 0.272 0.270
Br 0.458 0.581 0.851
Br 0.420 0.507 0.135
Br 0.844 0.631 0.603
Br 0.914 0.419 0.138
Br 0.320 0.552 0.602
Br 0.162 0.744 0.481
Br 0.098 0.957 0.947
Br 0.011 0.464 0.384
Br 0.256 0.815 0.716
Br 0.625 0.774 0.268
Br 0.798 0.918 0.739
Br 0.083 0.672 0.250
Br 0.966 0.171 0.852
Br 0.781 0.634 0.043
Br 0.666 0.842 0.503
Br 0.011 0.964 0.388
Br 0.611 0.360 0.928
Br 0.505 0.022 0.387
Br 0.461 0.083 0.854
Br 0.421 0.009 0.138
Br 0.846 0.130 0.604
Br 0.268 0.730 0.060
Br 0.333 0.053 0.620
Br 0.201 0.244 0.493
Br 0.097 0.457 0.944
Br 0.914 0.920 0.139
Br 0.250 0.313 0.724
Li has 4 to 6 Br at 2.53–2.99 Å; Sc has 6 Br at 2.56–2.71 Å; Al has 4 Br at 2.28–2.33 Å; Pb has 6 or 7 Br at 2.90–3.46 Å.
Volume 30.62 Å³/atom. Energy +1.7 meV/atom.
By those neighbours, no two Li share an anion; the Sc polyhedra share edges with one another and form isolated groups; no two Al share an anion; no two Pb share an anion. All the bonds between cations and anions together form a three-dimensional network.

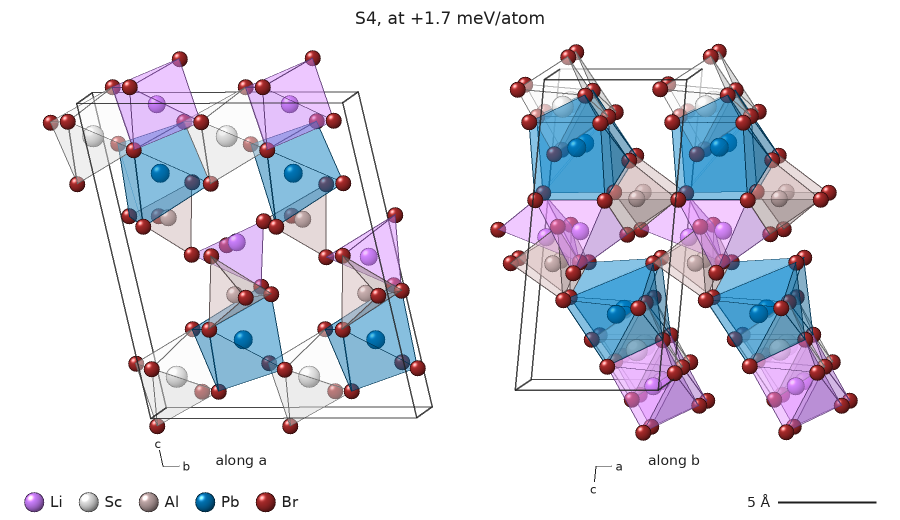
S4, at +1.7 meV/atom, seen along a (left) and along b (right), with its conventional cell outlined. Polyhedra are drawn round Li, Sc, Al and Pb.

S5, with 26 atoms in the cell that was calculated:
P1; a 6.811, b 7.246, c 16.579, α 83.3, β 78.3, γ 86.8
Li 0.344 0.675 0.492
Li 0.600 0.070 0.995
Sc 0.154 0.232 0.889
Sc 0.042 0.903 0.102
Al 0.406 0.297 0.390
Al 0.778 0.864 0.604
Pb 0.499 0.753 0.224
Pb 0.700 0.378 0.765
Br 0.267 0.385 0.275
Br 0.109 0.205 0.741
Br 0.087 0.929 0.251
Br 0.501 0.039 0.853
Br 0.225 0.227 0.044
Br 0.182 0.344 0.509
Br 0.533 0.996 0.388
Br 0.796 0.398 0.928
Br 0.657 0.503 0.386
Br 0.319 0.548 0.852
Br 0.877 0.585 0.140
Br 0.658 0.164 0.607
Br 0.400 0.736 0.063
Br 0.507 0.673 0.617
Br 0.999 0.844 0.480
Br 0.973 0.907 0.948
Br 0.696 0.096 0.138
Br 0.930 0.751 0.712
Li has 5 or 6 Br at 2.54–2.91 Å; Sc has 6 Br at 2.56–2.71 Å; Al has 4 Br at 2.29–2.33 Å; Pb has 7 Br at 2.90–3.49 Å.
Volume 30.58 Å³/atom. Energy +2.9 meV/atom.
By those neighbours, no two Li share an anion; the Sc polyhedra share edges with one another and form isolated groups; no two Al share an anion; no two Pb share an anion. All the bonds between cations and anions together form a three-dimensional network.

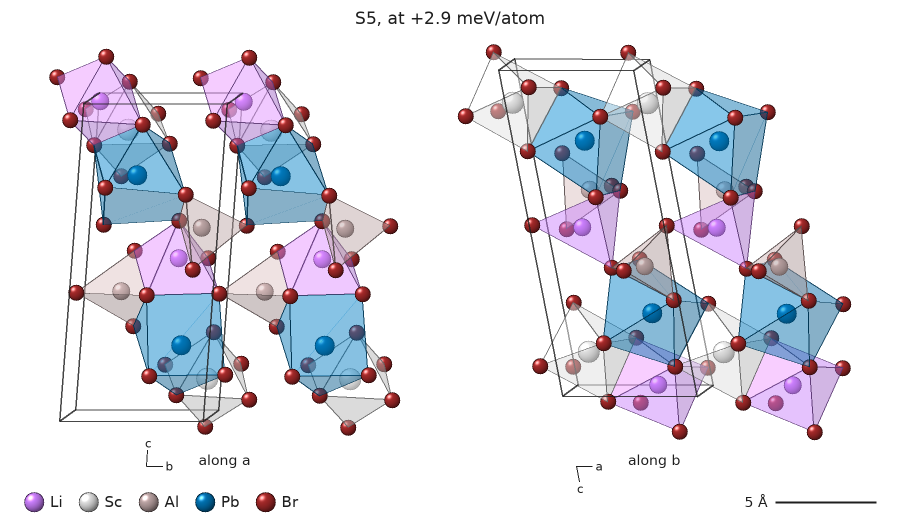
S5, at +2.9 meV/atom, seen along a (left) and along b (right), with its conventional cell outlined. Polyhedra are drawn round Li, Sc, Al and Pb.

S6, with 52 atoms in the cell that was calculated:
P1; a 6.812, b 14.638, c 16.425, α 83.7, β 78.9, γ 86.5
Li 0.383 0.352 0.484
Li 0.600 0.996 0.000
Li 0.310 0.944 0.534
Li 0.602 0.501 0.992
Sc 0.154 0.080 0.892
Sc 0.048 0.420 0.100
Sc 0.152 0.582 0.886
Sc 0.049 0.918 0.106
Al 0.401 0.119 0.388
Al 0.792 0.392 0.605
Al 0.425 0.620 0.389
Al 0.768 0.890 0.607
Pb 0.505 0.346 0.221
Pb 0.696 0.154 0.768
Pb 0.511 0.838 0.230
Pb 0.694 0.651 0.762
Br 0.263 0.165 0.273
Br 0.104 0.064 0.742
Br 0.099 0.437 0.248
Br 0.502 0.986 0.854
Br 0.228 0.079 0.047
Br 0.172 0.115 0.511
Br 0.567 0.471 0.377
Br 0.796 0.163 0.930
Br 0.634 0.226 0.394
Br 0.316 0.237 0.854
Br 0.887 0.263 0.138
Br 0.512 0.304 0.616
Br 0.405 0.336 0.059
Br 0.680 0.542 0.601
Br 0.009 0.368 0.482
Br 0.975 0.421 0.944
Br 0.704 0.013 0.142
Br 0.934 0.337 0.717
Br 0.284 0.663 0.272
Br 0.104 0.567 0.737
Br 0.098 0.930 0.255
Br 0.499 0.485 0.849
Br 0.227 0.580 0.042
Br 0.197 0.618 0.508
Br 0.549 0.973 0.387
Br 0.793 0.663 0.926
Br 0.683 0.717 0.381
Br 0.315 0.738 0.849
Br 0.887 0.760 0.139
Br 0.497 0.803 0.604
Br 0.407 0.836 0.064
Br 0.647 0.040 0.606
Br 0.013 0.872 0.492
Br 0.977 0.920 0.949
Br 0.701 0.515 0.136
Br 0.901 0.840 0.723
Li has 4 or 6 Br at 2.51–2.89 Å; Sc has 6 Br at 2.56–2.71 Å; Al has 4 Br at 2.25–2.35 Å; Pb has 6 or 7 Br at 2.89–3.47 Å (uncounted ones from 3.51).
Volume 30.69 Å³/atom. Energy +4.1 meV/atom.
By those neighbours, no two Li share an anion; the Sc polyhedra share edges with one another and form isolated groups; no two Al share an anion; no two Pb share an anion. All the bonds between cations and anions together form a three-dimensional network.

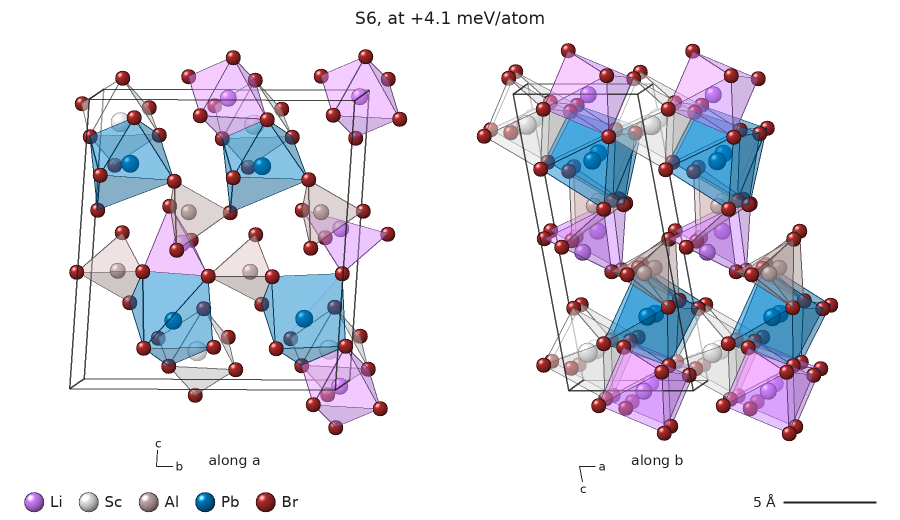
S6, at +4.1 meV/atom, seen along a (left) and along b (right), with its conventional cell outlined. Polyhedra are drawn round Li, Sc, Al and Pb.

S7, with 52 atoms in the cell that was calculated:
P1; a 9.712, b 10.246, c 16.422, α 101.8, β 92.8, γ 93.9
Li 0.078 0.197 0.040
Li 0.999 0.007 0.506
Li 0.064 0.690 0.013
Li 0.501 0.503 0.504
Sc 0.807 0.643 0.397
Sc 0.194 0.360 0.612
Sc 0.307 0.144 0.397
Sc 0.697 0.860 0.610
Al 0.697 0.477 0.894
Al 0.787 0.017 0.107
Al 0.197 0.974 0.892
Al 0.304 0.524 0.116
Pb 0.881 0.211 0.735
Pb 0.610 0.300 0.272
Pb 0.400 0.699 0.735
Pb 0.112 0.799 0.278
Br 0.822 0.507 0.781
Br 0.820 0.682 0.248
Br 0.180 0.321 0.760
Br 0.039 0.067 0.360
Br 0.769 0.609 0.553
Br 0.820 0.584 0.016
Br 0.985 0.065 0.893
Br 0.568 0.240 0.435
Br 0.670 0.252 0.888
Br 0.882 0.403 0.359
Br 0.124 0.600 0.647
Br 0.852 0.243 0.114
Br 0.933 0.266 0.570
Br 0.512 0.436 0.113
Br 0.161 0.421 0.999
Br 0.235 0.394 0.455
Br 0.464 0.433 0.647
Br 0.187 0.501 0.232
Br 0.323 0.999 0.782
Br 0.318 0.179 0.247
Br 0.685 0.824 0.760
Br 0.539 0.567 0.360
Br 0.265 0.108 0.552
Br 0.307 0.080 0.017
Br 0.486 0.566 0.892
Br 0.068 0.739 0.439
Br 0.153 0.745 0.881
Br 0.384 0.904 0.361
Br 0.617 0.098 0.644
Br 0.312 0.748 0.109
Br 0.437 0.762 0.571
Br 0.002 0.926 0.111
Br 0.656 0.923 0.991
Br 0.736 0.894 0.454
Br 0.962 0.940 0.649
Br 0.680 0.004 0.227
Li has 4 to 6 Br at 2.53–2.94 Å; Sc has 6 Br at 2.56–2.72 Å; Al has 4 Br at 2.24–2.35 Å; Pb has 6 or 7 Br at 2.88–3.46 Å.
Volume 30.62 Å³/atom. Energy +4.3 meV/atom.
By those neighbours, the Li polyhedra share corners with one another and form isolated groups; the Sc polyhedra share edges with one another and form isolated groups; no two Al share an anion; no two Pb share an anion. All the bonds between cations and anions together form a three-dimensional network.

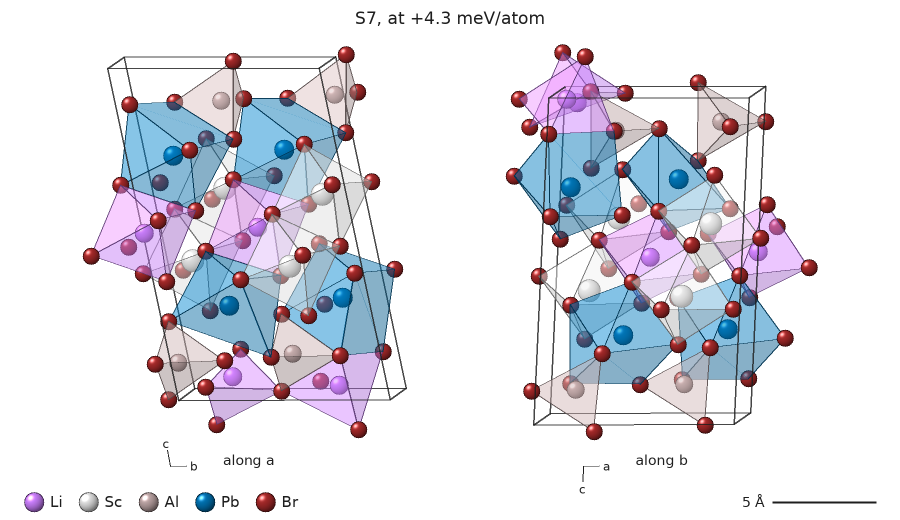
S7, at +4.3 meV/atom, seen along a (left) and along b (right), with its conventional cell outlined. Polyhedra are drawn round Li, Sc, Al and Pb.

S8, with 52 atoms in the cell that was calculated:
P-1; a 7.380, b 13.564, c 16.162, α 80.6, β 83.7, γ 87.9
Li 2i 0.409 0.118 0.551
Li 2i 0.499 0.249 0.000
Sc 2i 0.335 0.477 0.108
Sc 2i 0.335 0.976 0.107
Al 2i 0.277 0.339 0.608
Al 2i 0.732 0.169 0.383
Pb 2i 0.820 0.291 0.768
Pb 2i 0.180 0.212 0.230
Br 2i 0.187 0.397 0.733
Br 2i 0.352 0.506 0.260
Br 2i 0.522 0.307 0.146
Br 2i 0.344 0.434 0.950
Br 2i 0.249 0.456 0.495
Br 2i 0.570 0.268 0.607
Br 2i 0.176 0.153 0.065
Br 2i 0.100 0.198 0.609
Br 2i 0.021 0.394 0.141
Br 2i 0.925 0.294 0.388
Br 2i 0.826 0.346 0.934
Br 2i 0.431 0.222 0.393
Br 2i 0.479 0.193 0.854
Br 2i 0.186 0.902 0.736
Br 2i 0.349 0.005 0.261
Br 2i 0.344 0.934 0.949
Br 2i 0.258 0.959 0.502
Br 2i 0.021 0.893 0.141
Li has 5 or 6 Br at 2.61–2.81 Å; Sc has 6 Br at 2.57–2.70 Å; Al has 4 Br at 2.24–2.35 Å; Pb has 7 Br at 2.91–3.48 Å.
Volume 30.51 Å³/atom. Energy +4.3 meV/atom.
By those neighbours, the Li polyhedra share edges with one another and form isolated groups; the Sc polyhedra share edges with one another and form isolated groups; no two Al share an anion; no two Pb share an anion. All the bonds between cations and anions together form a three-dimensional network.

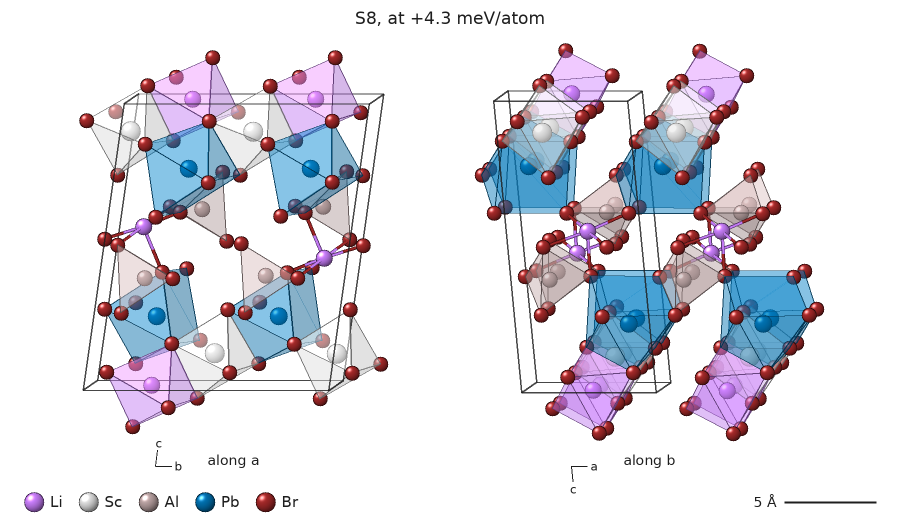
S8, at +4.3 meV/atom, seen along a (left) and along b (right), with its conventional cell outlined. Polyhedra are drawn round Li, Sc, Al and Pb where four to nine neighbours enclose it.

S9, with 26 atoms in the cell that was calculated:
P-1; a 6.640, b 6.980, c 17.718, α 99.1, β 96.3, γ 99.6
Li 1e 0.500 0.500 0.000
Li 1b 0.000 0.000 0.500
Sc 2i 0.135 0.558 0.610
Al 2i 0.203 0.768 0.096
Pb 2i 0.729 0.873 0.273
Br 2i 0.282 0.786 0.975
Br 2i 0.473 0.482 0.670
Br 2i 0.338 0.902 0.582
Br 2i 0.918 0.216 0.631
Br 2i 0.310 0.489 0.124
Br 2i 0.376 0.032 0.188
Br 2i 0.802 0.637 0.527
Br 2i 0.855 0.764 0.101
Br 2i 0.040 0.733 0.736
Li has 6 Br at 2.66–2.95 Å; Sc has 6 Br at 2.55–2.70 Å; Al has 4 Br at 2.28–2.32 Å; Pb has 6 Br at 2.91–3.25 Å.
Volume 30.45 Å³/atom. Energy +4.3 meV/atom.
By those neighbours, no two Li share an anion; the Sc polyhedra share edges with one another and form isolated groups; no two Al share an anion; no two Pb share an anion. All the bonds between cations and anions together form a three-dimensional network.

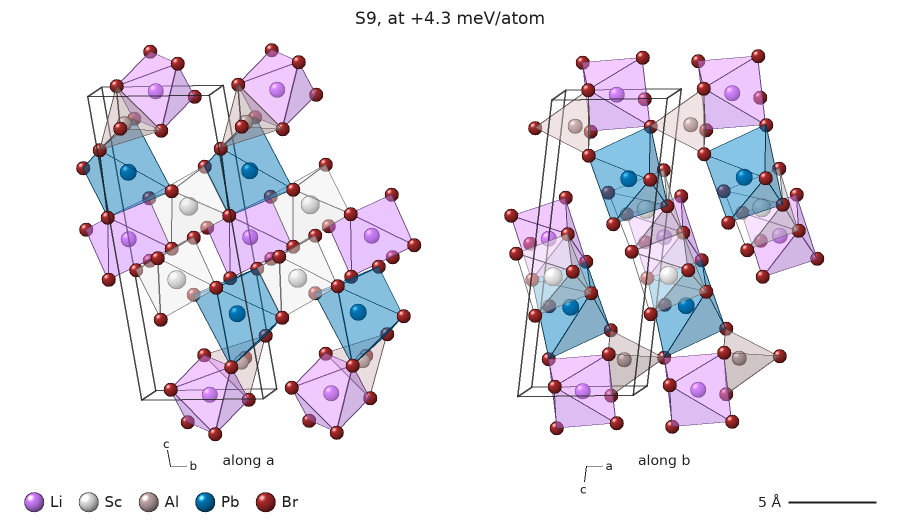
S9, at +4.3 meV/atom, seen along a (left) and along b (right), with its conventional cell outlined. Polyhedra are drawn round Li, Sc, Al and Pb.

S10, with 26 atoms in the cell that was calculated:
P1; a 6.862, b 6.915, c 17.459, α 96.4, β 95.9, γ 100.9
Li 0.603 0.461 0.027
Li 0.998 0.999 0.501
Sc 0.126 0.551 0.610
Sc 0.866 0.449 0.390
Al 0.209 0.779 0.091
Al 0.796 0.231 0.897
Pb 0.729 0.891 0.274
Pb 0.255 0.109 0.728
Br 0.222 0.856 0.970
Br 0.454 0.478 0.672
Br 0.535 0.517 0.327
Br 0.322 0.900 0.580
Br 0.913 0.199 0.631
Br 0.328 0.494 0.110
Br 0.372 0.033 0.186
Br 0.800 0.629 0.527
Br 0.878 0.715 0.119
Br 0.024 0.707 0.736
Br 0.965 0.289 0.263
Br 0.126 0.312 0.879
Br 0.190 0.370 0.472
Br 0.655 0.508 0.889
Br 0.767 0.159 0.021
Br 0.076 0.800 0.367
Br 0.667 0.099 0.421
Br 0.630 0.973 0.805
Li has 4 or 6 Br at 2.52–2.79 Å; Sc has 6 Br at 2.56–2.71 Å; Al has 4 Br at 2.24–2.35 Å; Pb has 6 Br at 2.90–3.20 Å.
Volume 30.84 Å³/atom. Energy +4.6 meV/atom.
By those neighbours, no two Li share an anion; the Sc polyhedra share edges with one another and form isolated groups; no two Al share an anion; no two Pb share an anion. All the bonds between cations and anions together form a three-dimensional network.

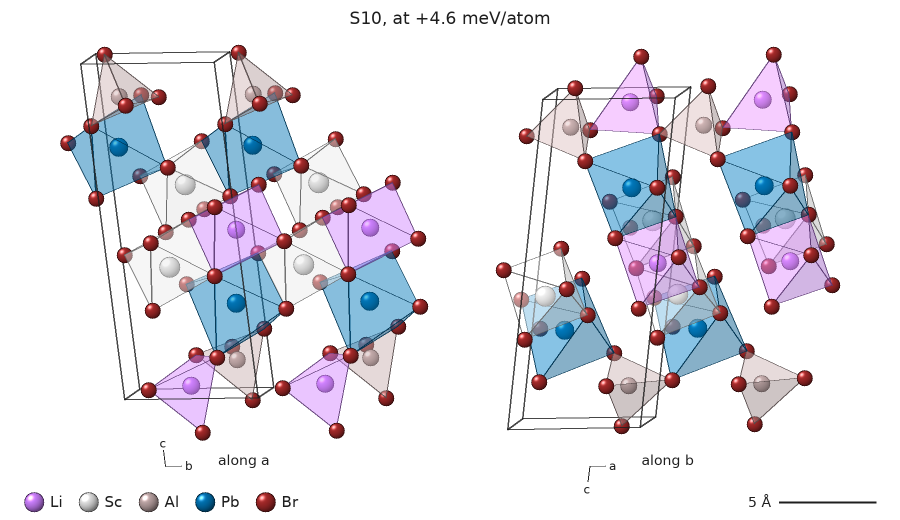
S10, at +4.6 meV/atom, seen along a (left) and along b (right), with its conventional cell outlined. Polyhedra are drawn round Li, Sc, Al and Pb.

S11, with 52 atoms in the cell that was calculated:
P1; a 7.350, b 13.621, c 16.154, α 80.2, β 83.6, γ 87.3
Li 0.973 0.456 0.613
Li 0.986 0.601 0.004
Li 0.072 0.235 0.450
Li 0.992 0.103 0.001
Sc 0.828 0.829 0.111
Sc 0.157 0.875 0.896
Sc 0.826 0.329 0.109
Sc 0.156 0.379 0.894
Al 0.789 0.690 0.609
Al 0.218 0.520 0.386
Al 0.755 0.179 0.615
Al 0.213 0.014 0.393
Pb 0.326 0.647 0.771
Pb 0.677 0.563 0.237
Pb 0.311 0.135 0.768
Pb 0.673 0.061 0.234
Br 0.691 0.752 0.732
Br 0.848 0.859 0.261
Br 0.148 0.848 0.743
Br 0.017 0.659 0.147
Br 0.837 0.787 0.952
Br 0.739 0.802 0.496
Br 0.096 0.633 0.607
Br 0.668 0.506 0.068
Br 0.639 0.540 0.620
Br 0.516 0.746 0.145
Br 0.472 0.959 0.861
Br 0.419 0.640 0.394
Br 0.324 0.699 0.937
Br 0.921 0.578 0.392
Br 0.246 0.896 0.506
Br 0.150 0.918 0.052
Br 0.976 0.550 0.854
Br 0.308 0.956 0.268
Br 0.672 0.249 0.735
Br 0.847 0.355 0.262
Br 0.134 0.351 0.738
Br 0.015 0.159 0.145
Br 0.836 0.289 0.949
Br 0.743 0.306 0.500
Br 0.059 0.126 0.607
Br 0.666 0.006 0.068
Br 0.563 0.053 0.614
Br 0.513 0.247 0.142
Br 0.472 0.456 0.859
Br 0.385 0.155 0.391
Br 0.314 0.201 0.932
Br 0.916 0.081 0.394
Br 0.228 0.391 0.502
Br 0.149 0.417 0.051
Br 0.967 0.044 0.856
Br 0.312 0.449 0.269
Li has 4 to 6 Br at 2.59–2.89 Å; Sc has 6 Br at 2.56–2.72 Å; Al has 4 Br at 2.23–2.35 Å; Pb has 6 or 7 Br at 2.88–3.49 Å.
Volume 30.45 Å³/atom. Energy +4.7 meV/atom.
By those neighbours, the Li polyhedra share corners with one another and form isolated groups; the Sc polyhedra share edges with one another and form isolated groups; no two Al share an anion; no two Pb share an anion. All the bonds between cations and anions together form a three-dimensional network.

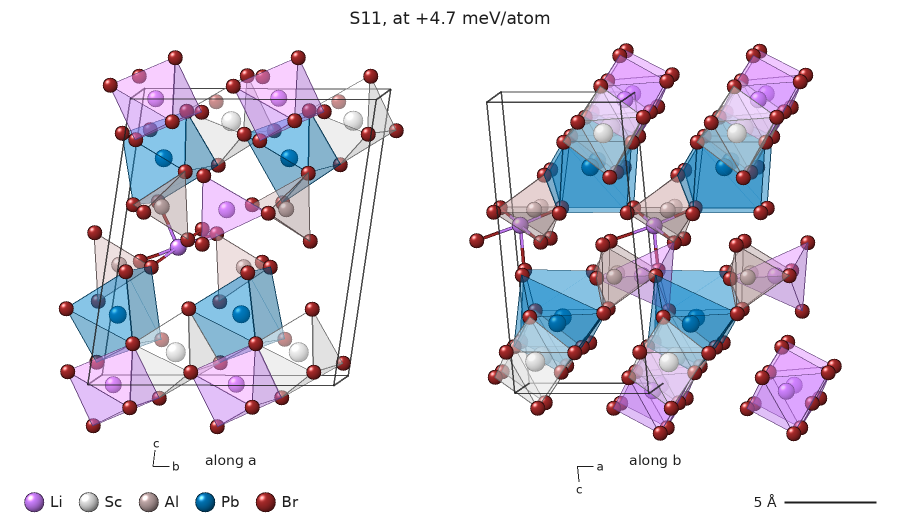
S11, at +4.7 meV/atom, seen along a (left) and along b (right), with its conventional cell outlined. Polyhedra are drawn round Li, Sc, Al and Pb where four to nine neighbours enclose it.

S12, with 26 atoms in the cell that was calculated:
P1; a 7.715, b 9.811, c 10.934, α 93.8, β 106.5, γ 91.6
Li 0.627 0.373 0.232
Li 0.436 0.469 0.564
Sc 0.844 0.653 0.114
Sc 0.164 0.358 0.254
Al 0.215 0.774 0.697
Al 0.807 0.235 0.684
Pb 0.012 0.010 0.974
Pb 0.991 0.979 0.393
Br 0.947 0.529 0.338
Br 0.061 0.479 0.039
Br 0.441 0.528 0.347
Br 0.762 0.465 0.687
Br 0.572 0.489 0.029
Br 0.250 0.544 0.709
Br 0.349 0.188 0.155
Br 0.651 0.134 0.807
Br 0.773 0.769 0.900
Br 0.318 0.870 0.906
Br 0.242 0.248 0.474
Br 0.702 0.149 0.471
Br 0.368 0.860 0.566
Br 0.676 0.826 0.231
Br 0.913 0.818 0.610
Br 0.141 0.832 0.199
Br 0.107 0.191 0.768
Br 0.872 0.178 0.178
Li has 4 or 5 Br at 2.49–2.87 Å; Sc has 6 Br at 2.52–2.74 Å; Al has 4 Br at 2.28–2.33 Å; Pb has 7 Br at 2.88–3.28 Å.
Volume 30.41 Å³/atom. Energy +4.7 meV/atom.
By those neighbours, the Li polyhedra share corners with one another and form isolated groups; the Sc polyhedra share edges with one another and form isolated groups; no two Al share an anion; the Pb polyhedra share edges with one another and form isolated groups. All the bonds between cations and anions together form a three-dimensional network.

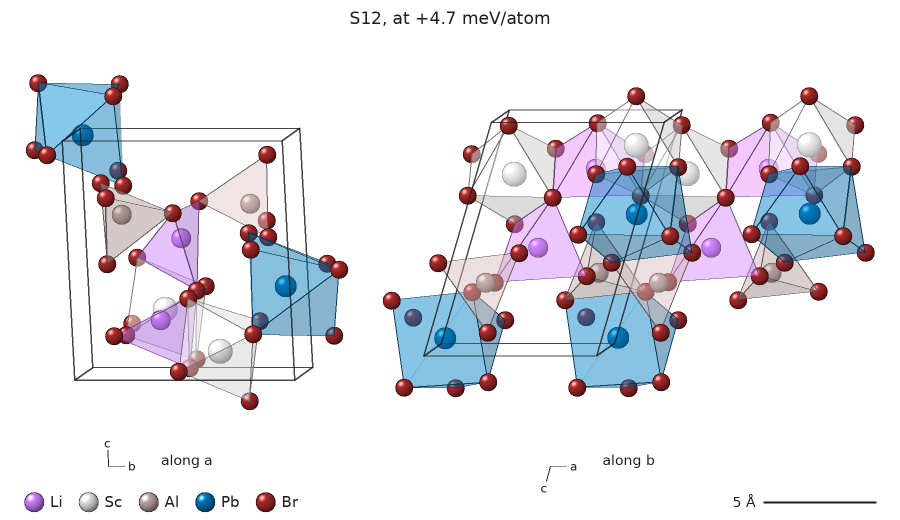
S12, at +4.7 meV/atom, seen along a (left) and along b (right), with its conventional cell outlined. Polyhedra are drawn round Li, Sc, Al and Pb.

S13, with 52 atoms in the cell that was calculated:
P1; a 6.868, b 14.468, c 16.445, α 82.5, β 79.5, γ 87.0
Li 0.286 0.329 0.503
Li 0.595 0.994 0.999
Li 0.885 0.999 0.373
Li 0.601 0.506 0.985
Sc 0.148 0.081 0.890
Sc 0.044 0.413 0.095
Sc 0.145 0.585 0.882
Sc 0.042 0.911 0.103
Al 0.445 0.105 0.382
Al 0.742 0.399 0.607
Al 0.400 0.598 0.388
Al 0.767 0.900 0.607
Pb 0.507 0.339 0.214
Pb 0.688 0.155 0.768
Pb 0.518 0.819 0.230
Pb 0.683 0.665 0.756
Br 0.298 0.146 0.266
Br 0.098 0.074 0.740
Br 0.094 0.417 0.246
Br 0.488 0.984 0.855
Br 0.224 0.073 0.048
Br 0.232 0.149 0.495
Br 0.499 0.440 0.387
Br 0.794 0.161 0.931
Br 0.746 0.175 0.365
Br 0.314 0.238 0.857
Br 0.878 0.254 0.130
Br 0.468 0.305 0.625
Br 0.399 0.331 0.055
Br 0.638 0.551 0.602
Br 0.942 0.376 0.482
Br 0.965 0.420 0.940
Br 0.703 0.002 0.143
Br 0.905 0.345 0.715
Br 0.282 0.645 0.264
Br 0.090 0.576 0.733
Br 0.090 0.914 0.257
Br 0.486 0.489 0.846
Br 0.222 0.576 0.039
Br 0.168 0.618 0.499
Br 0.522 0.947 0.395
Br 0.792 0.666 0.924
Br 0.679 0.685 0.376
Br 0.312 0.743 0.849
Br 0.879 0.749 0.138
Br 0.512 0.803 0.609
Br 0.394 0.828 0.066
Br 0.659 0.053 0.606
Br 0.006 0.892 0.489
Br 0.968 0.916 0.948
Br 0.702 0.509 0.133
Br 0.913 0.847 0.721
Li has 4 or 6 Br at 2.50–2.95 Å; Sc has 6 Br at 2.55–2.73 Å; Al has 4 Br at 2.24–2.36 Å; Pb has 6 or 7 Br at 2.86–3.48 Å (uncounted ones from 3.48).
Volume 30.62 Å³/atom. Energy +5.4 meV/atom.
By those neighbours, no two Li share an anion; the Sc polyhedra share edges with one another and form isolated groups; no two Al share an anion; no two Pb share an anion. All the bonds between cations and anions together form a three-dimensional network.

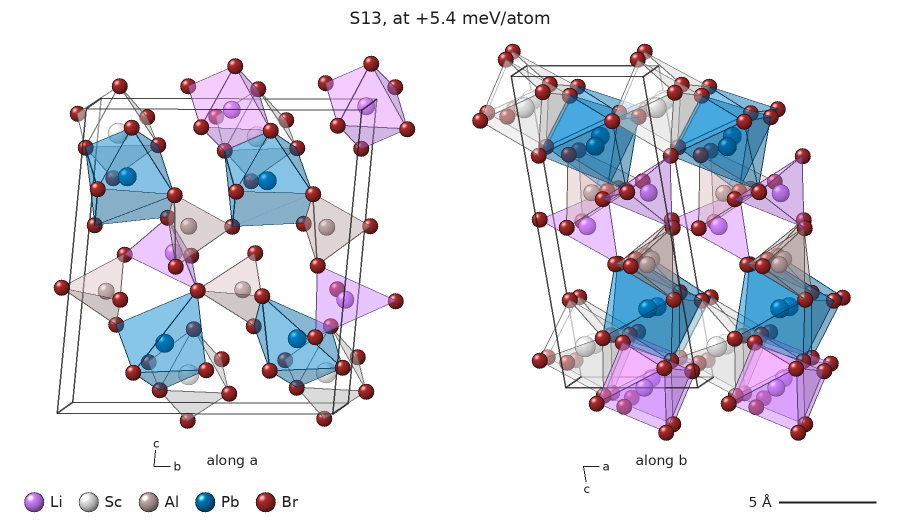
S13, at +5.4 meV/atom, seen along a (left) and along b (right), with its conventional cell outlined. Polyhedra are drawn round Li, Sc, Al and Pb.

S14, with 26 atoms in the cell that was calculated:
P1; a 6.418, b 6.898, c 18.791, α 96.8, β 97.7, γ 94.7
Li 0.028 0.351 0.503
Li 0.030 0.852 0.003
Sc 0.108 0.387 0.110
Sc 0.951 0.317 0.896
Al 0.455 0.579 0.605
Al 0.603 0.123 0.401
Pb 0.874 0.770 0.781
Pb 0.184 0.933 0.225
Br 0.303 0.272 0.612
Br 0.943 0.540 0.216
Br 0.116 0.163 0.790
Br 0.873 0.049 0.111
Br 0.333 0.726 0.101
Br 0.286 0.670 0.501
Br 0.817 0.581 0.610
Br 0.255 0.210 0.993
Br 0.412 0.801 0.704
Br 0.422 0.284 0.191
Br 0.637 0.420 0.815
Br 0.240 0.121 0.396
Br 0.804 0.494 0.013
Br 0.755 0.430 0.394
Br 0.772 0.032 0.505
Br 0.726 0.978 0.905
Br 0.186 0.655 0.895
Br 0.645 0.901 0.303
Li has 6 Br at 2.65–2.96 Å; Sc has 6 Br at 2.55–2.71 Å; Al has 4 Br at 2.29–2.32 Å; Pb has 6 Br at 2.91–3.28 Å.
Volume 31.33 Å³/atom. Energy +5.8 meV/atom.
By those neighbours, no two Li share an anion; the Sc polyhedra share edges with one another and form isolated groups; no two Al share an anion; no two Pb share an anion. All the bonds between cations and anions together form a three-dimensional network.

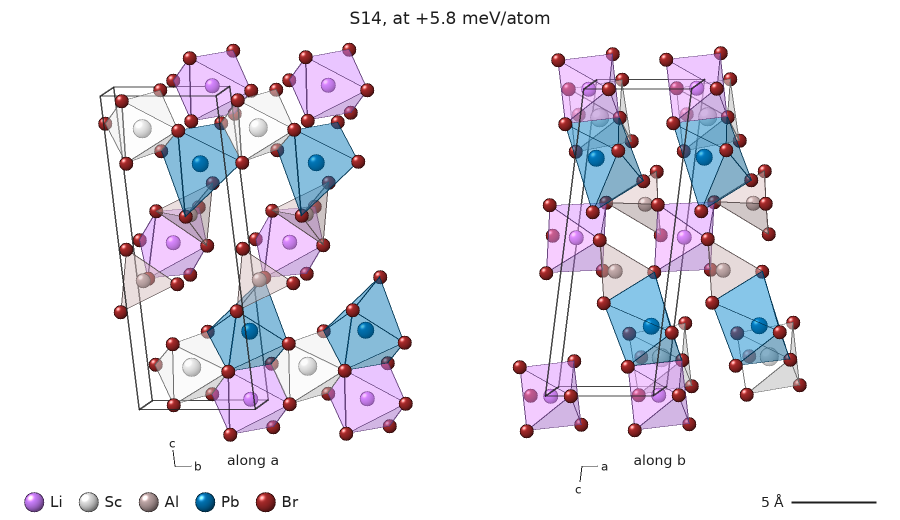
S14, at +5.8 meV/atom, seen along a (left) and along b (right), with its conventional cell outlined. Polyhedra are drawn round Li, Sc, Al and Pb.

S15, with 26 atoms in the cell that was calculated:
P1; a 6.462, b 6.883, c 18.753, α 97.0, β 96.6, γ 95.7
Li 0.036 0.352 0.500
Li 0.036 0.855 0.000
Sc 0.124 0.393 0.106
Sc 0.947 0.318 0.894
Al 0.454 0.579 0.604
Al 0.614 0.128 0.397
Pb 0.865 0.768 0.779
Pb 0.205 0.942 0.221
Br 0.300 0.268 0.608
Br 0.970 0.546 0.217
Br 0.101 0.165 0.784
Br 0.891 0.053 0.110
Br 0.344 0.735 0.094
Br 0.292 0.676 0.501
Br 0.814 0.584 0.608
Br 0.258 0.215 0.986
Br 0.409 0.797 0.704
Br 0.441 0.294 0.183
Br 0.630 0.416 0.817
Br 0.254 0.124 0.393
Br 0.814 0.495 0.014
Br 0.769 0.438 0.392
Br 0.777 0.031 0.499
Br 0.727 0.976 0.906
Br 0.180 0.658 0.890
Br 0.659 0.910 0.296
Li has 6 Br at 2.64–3.00 Å; Sc has 6 Br at 2.55–2.71 Å; Al has 4 Br at 2.29–2.32 Å; Pb has 6 Br at 2.91–3.27 Å.
Volume 31.42 Å³/atom. Energy +5.8 meV/atom.
By those neighbours, no two Li share an anion; the Sc polyhedra share edges with one another and form isolated groups; no two Al share an anion; no two Pb share an anion. All the bonds between cations and anions together form a three-dimensional network.

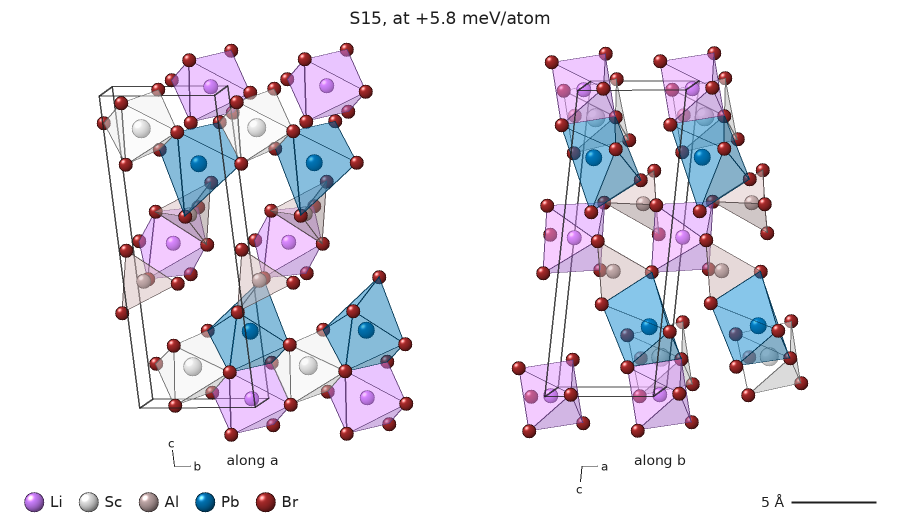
S15, at +5.8 meV/atom, seen along a (left) and along b (right), with its conventional cell outlined. Polyhedra are drawn round Li, Sc, Al and Pb.

S16, with 26 atoms in the cell that was calculated:
P1; a 6.873, b 7.357, c 15.854, α 86.2, β 80.0, γ 89.4
Li 0.632 0.031 0.986
Li 0.703 0.308 0.793
Sc 0.175 0.178 0.882
Sc 0.081 0.875 0.101
Al 0.440 0.292 0.381
Al 0.768 0.651 0.610
Pb 0.251 0.464 0.640
Pb 0.540 0.746 0.228
Br 0.323 0.374 0.256
Br 0.070 0.134 0.731
Br 0.141 0.914 0.254
Br 0.513 0.010 0.836
Br 0.267 0.198 0.037
Br 0.184 0.217 0.493
Br 0.653 0.052 0.371
Br 0.837 0.341 0.930
Br 0.590 0.554 0.411
Br 0.351 0.487 0.819
Br 0.906 0.568 0.141
Br 0.681 0.340 0.614
Br 0.429 0.718 0.056
Br 0.496 0.831 0.611
Br 0.029 0.718 0.504
Br 0.004 0.858 0.938
Br 0.752 0.067 0.133
Br 0.887 0.657 0.738
Li has 6 Br at 2.54–2.89 Å; Sc has 6 Br at 2.56–2.76 Å; Al has 4 Br at 2.26–2.37 Å; Pb has 7 Br at 2.92–3.48 Å.
Volume 30.30 Å³/atom. Energy +6.0 meV/atom.
By those neighbours, the Li polyhedra share edges with one another and form isolated groups; the Sc polyhedra share edges with one another and form isolated groups; no two Al share an anion; no two Pb share an anion. All the bonds between cations and anions together form a three-dimensional network.

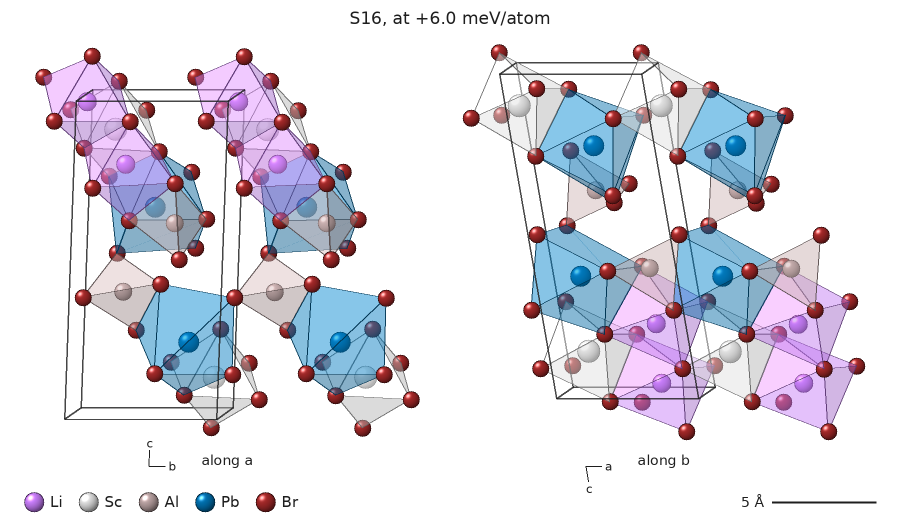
S16, at +6.0 meV/atom, seen along a (left) and along b (right), with its conventional cell outlined. Polyhedra are drawn round Li, Sc, Al and Pb.

S17, with 26 atoms in the cell that was calculated:
P1; a 6.847, b 7.182, c 16.844, α 81.8, β 78.3, γ 86.5
Li 0.533 0.493 0.511
Li 0.589 0.090 0.990
Sc 0.148 0.264 0.884
Sc 0.036 0.923 0.095
Al 0.420 0.283 0.373
Al 0.770 0.894 0.595
Pb 0.491 0.771 0.217
Pb 0.691 0.423 0.765
Br 0.269 0.395 0.265
Br 0.102 0.247 0.737
Br 0.081 0.942 0.242
Br 0.493 0.072 0.849
Br 0.217 0.252 0.036
Br 0.221 0.339 0.496
Br 0.516 0.972 0.376
Br 0.790 0.432 0.923
Br 0.699 0.462 0.364
Br 0.310 0.586 0.848
Br 0.872 0.604 0.132
Br 0.677 0.210 0.603
Br 0.394 0.758 0.056
Br 0.478 0.726 0.614
Br 0.972 0.847 0.477
Br 0.965 0.937 0.942
Br 0.691 0.117 0.130
Br 0.913 0.794 0.708
Li has 4 or 6 Br at 2.54–2.86 Å; Sc has 6 Br at 2.56–2.71 Å; Al has 4 Br at 2.25–2.33 Å; Pb has 6 Br at 2.88–3.33 Å.
Volume 30.86 Å³/atom. Energy +6.1 meV/atom.
By those neighbours, no two Li share an anion; the Sc polyhedra share edges with one another and form isolated groups; no two Al share an anion; no two Pb share an anion. All the bonds between cations and anions together form a three-dimensional network.

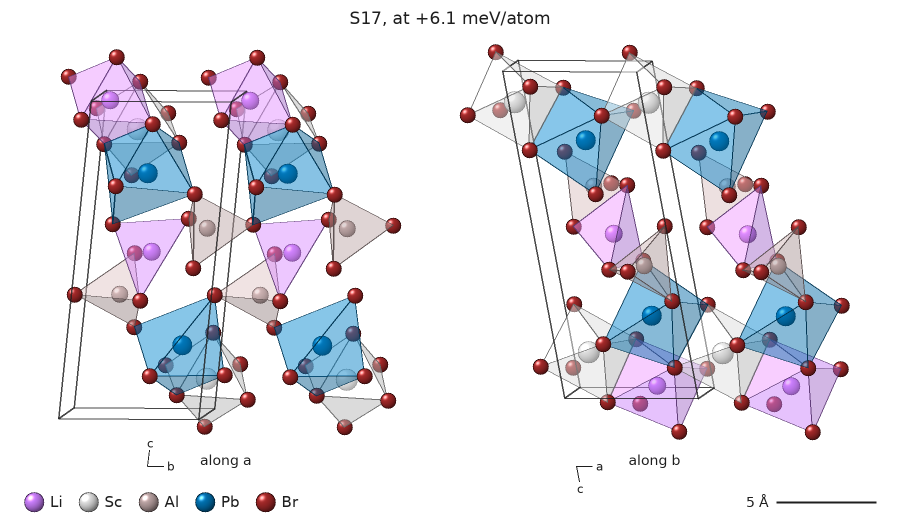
S17, at +6.1 meV/atom, seen along a (left) and along b (right), with its conventional cell outlined. Polyhedra are drawn round Li, Sc, Al and Pb.

S18, with 52 atoms in the cell that was calculated:
P1; a 7.270, b 13.643, c 16.786, α 76.7, β 85.2, γ 87.6
Li 0.411 0.314 0.502
Li 0.999 0.193 0.001
Li 0.403 0.834 0.467
Li 0.002 0.694 0.000
Sc 0.840 0.913 0.108
Sc 0.156 0.476 0.894
Sc 0.846 0.411 0.106
Sc 0.147 0.976 0.895
Al 0.765 0.291 0.608
Al 0.343 0.604 0.407
Al 0.716 0.799 0.610
Al 0.222 0.094 0.398
Pb 0.300 0.253 0.774
Pb 0.704 0.632 0.222
Pb 0.271 0.756 0.769
Pb 0.706 0.135 0.231
Br 0.668 0.374 0.709
Br 0.892 0.431 0.251
Br 0.116 0.455 0.749
Br 0.037 0.741 0.144
Br 0.837 0.379 0.954
Br 0.746 0.389 0.478
Br 0.060 0.223 0.619
Br 0.675 0.589 0.062
Br 0.479 0.690 0.609
Br 0.526 0.827 0.151
Br 0.463 0.566 0.853
Br 0.640 0.662 0.404
Br 0.328 0.297 0.934
Br 0.157 0.745 0.403
Br 0.254 0.482 0.521
Br 0.166 0.505 0.048
Br 0.961 0.152 0.859
Br 0.328 0.537 0.293
Br 0.628 0.880 0.714
Br 0.885 0.934 0.254
Br 0.091 0.957 0.750
Br 0.037 0.236 0.143
Br 0.827 0.882 0.956
Br 0.725 0.905 0.481
Br 0.989 0.714 0.631
Br 0.671 0.092 0.069
Br 0.549 0.167 0.617
Br 0.531 0.328 0.146
Br 0.463 0.058 0.857
Br 0.416 0.229 0.383
Br 0.314 0.797 0.933
Br 0.928 0.158 0.384
Br 0.228 0.981 0.523
Br 0.160 0.006 0.048
Br 0.951 0.645 0.863
Br 0.340 0.010 0.299
Li has 4 or 6 Br at 2.53–2.84 Å; Sc has 6 Br at 2.56–2.72 Å; Al has 4 Br at 2.27–2.33 Å; Pb has 6 or 7 Br at 2.90–3.47 Å.
Volume 31.04 Å³/atom. Energy +6.6 meV/atom.
By those neighbours, no two Li share an anion; the Sc polyhedra share edges with one another and form isolated groups; no two Al share an anion; no two Pb share an anion. All the bonds between cations and anions together form a three-dimensional network.

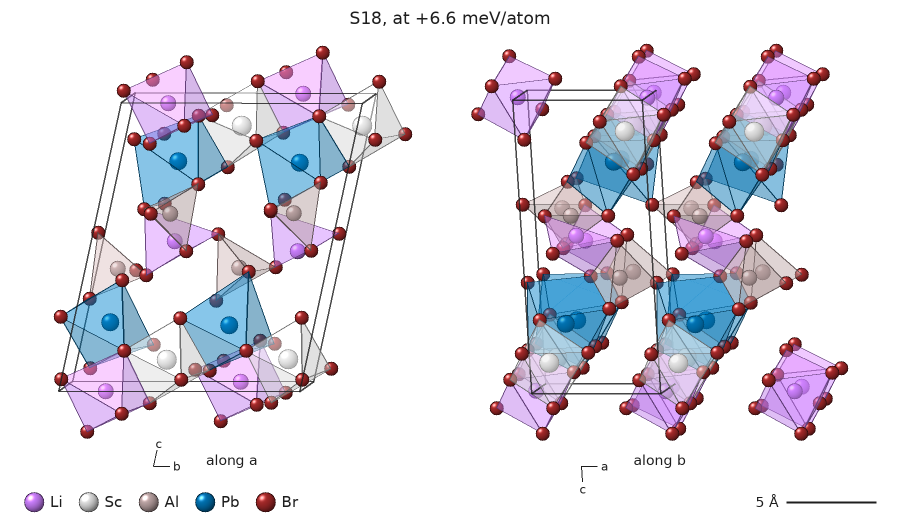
S18, at +6.6 meV/atom, seen along a (left) and along b (right), with its conventional cell outlined. Polyhedra are drawn round Li, Sc, Al and Pb.

S19, with 26 atoms in the cell that was calculated:
P-1; a 9.442, b 9.443, c 9.713, α 108.2, β 100.7, γ 90.9
Li 2i 0.638 0.878 0.983
Sc 2i 0.375 0.045 0.642
Al 2i 0.227 0.409 0.225
Pb 2i 0.013 0.749 0.440
Br 2i 0.522 0.197 0.520
Br 2i 0.423 0.909 0.126
Br 2i 0.798 0.538 0.530
Br 2i 0.464 0.383 0.206
Br 2i 0.741 0.714 0.220
Br 2i 0.221 0.878 0.736
Br 2i 0.141 0.609 0.158
Br 2i 0.101 0.186 0.082
Br 2i 0.157 0.009 0.401
Li has 5 Br at 2.58–3.02 Å; Sc has 6 Br at 2.58–2.74 Å; Al has 4 Br at 2.28–2.34 Å; Pb has 7 Br at 2.95–3.32 Å.
Volume 30.99 Å³/atom. Energy +6.7 meV/atom.
By those neighbours, the Li polyhedra share edges with one another and form isolated groups; the Sc polyhedra share edges with one another and form isolated groups; no two Al share an anion; the Pb polyhedra share edges with one another and form chains. All the bonds between cations and anions together form a three-dimensional network.

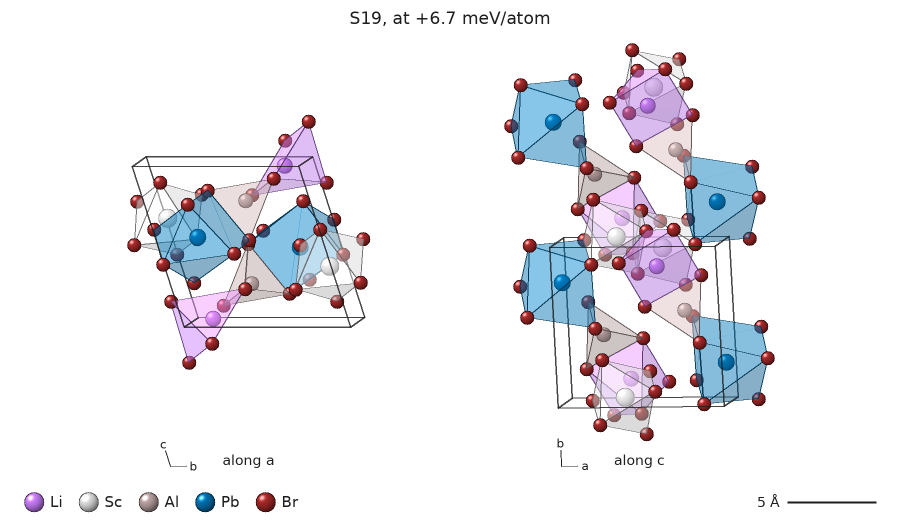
S19, at +6.7 meV/atom, seen along a (left) and along c (right), with its conventional cell outlined. Polyhedra are drawn round Li, Sc, Al and Pb.

S20, with 26 atoms in the cell that was calculated:
P1; a 7.687, b 9.761, c 10.898, α 93.0, β 106.7, γ 90.8
Li 0.874 0.651 0.942
Li 0.131 0.362 0.046
Sc 0.664 0.353 0.066
Sc 0.341 0.660 0.923
Al 0.299 0.254 0.487
Al 0.705 0.759 0.502
Pb 0.498 0.020 0.770
Pb 0.507 0.993 0.218
Br 0.444 0.528 0.144
Br 0.562 0.486 0.845
Br 0.066 0.492 0.837
Br 0.801 0.854 0.714
Br 0.940 0.521 0.152
Br 0.249 0.479 0.487
Br 0.264 0.775 0.707
Br 0.405 0.821 0.416
Br 0.843 0.186 0.957
Br 0.145 0.142 0.608
Br 0.163 0.828 0.031
Br 0.754 0.535 0.503
Br 0.205 0.160 0.274
Br 0.741 0.238 0.282
Br 0.600 0.193 0.572
Br 0.368 0.182 0.981
Br 0.859 0.870 0.379
Br 0.637 0.832 0.008
Li has 5 Br at 2.59–2.79 Å; Sc has 6 Br at 2.58–2.71 Å; Al has 4 Br at 2.23–2.35 Å; Pb has 7 Br at 2.90–3.19 Å.
Volume 30.06 Å³/atom. Energy +6.7 meV/atom.
By those neighbours, the Li polyhedra share edges with one another and form isolated groups; the Sc polyhedra share edges with one another and form isolated groups; no two Al share an anion; the Pb polyhedra share edges with one another and form isolated groups. All the bonds between cations and anions together form a three-dimensional network.

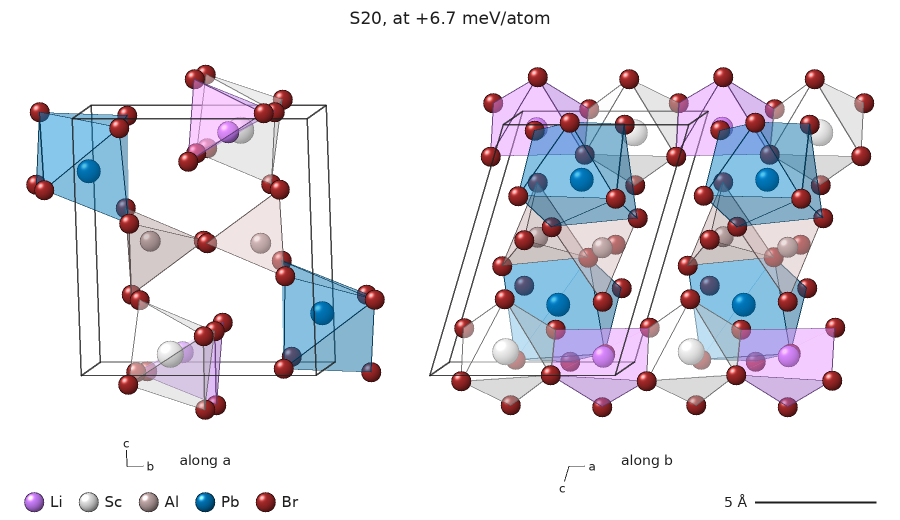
S20, at +6.7 meV/atom, seen along a (left) and along b (right), with its conventional cell outlined. Polyhedra are drawn round Li, Sc, Al and Pb.

S21, with 26 atoms in the cell that was calculated:
P1; a 7.731, b 9.707, c 10.988, α 86.6, β 73.2, γ 89.4
Li 0.470 0.546 0.837
Li 0.385 0.608 0.263
Sc 0.841 0.620 0.286
Sc 0.165 0.313 0.146
Al 0.211 0.729 0.702
Al 0.802 0.212 0.723
Pb 0.988 0.965 0.010
Pb 0.010 0.991 0.424
Br 0.069 0.447 0.364
Br 0.962 0.500 0.065
Br 0.449 0.473 0.060
Br 0.701 0.127 0.934
Br 0.574 0.461 0.372
Br 0.260 0.497 0.706
Br 0.241 0.197 0.930
Br 0.101 0.156 0.637
Br 0.663 0.796 0.177
Br 0.379 0.815 0.825
Br 0.337 0.141 0.256
Br 0.773 0.447 0.717
Br 0.309 0.818 0.494
Br 0.774 0.745 0.497
Br 0.915 0.790 0.792
Br 0.139 0.795 0.203
Br 0.643 0.118 0.601
Br 0.867 0.148 0.227
Li has 4 or 5 Br at 2.47–2.82 Å; Sc has 6 Br at 2.52–2.78 Å; Al has 4 Br at 2.28–2.32 Å; Pb has 7 Br at 2.92–3.48 Å.
Volume 30.31 Å³/atom. Energy +7.1 meV/atom.

S22, with 52 atoms in the cell that was calculated:
P1; a 9.777, b 10.924, c 15.406, α 106.7, β 91.1, γ 93.5
Li 0.645 0.948 0.440
Li 0.360 0.045 0.057
Li 0.638 0.942 0.927
Li 0.467 0.376 0.464
Sc 0.346 0.062 0.329
Sc 0.653 0.924 0.168
Sc 0.348 0.072 0.825
Sc 0.646 0.929 0.665
Al 0.244 0.491 0.143
Al 0.764 0.507 0.349
Al 0.232 0.494 0.649
Al 0.755 0.507 0.850
Pb 0.020 0.780 0.248
Pb 0.982 0.216 0.241
Pb 0.010 0.787 0.749
Pb 0.990 0.219 0.750
Br 0.521 0.143 0.217
Br 0.479 0.846 0.278
Br 0.488 0.839 0.029
Br 0.857 0.717 0.399
Br 0.520 0.156 0.463
Br 0.468 0.486 0.119
Br 0.767 0.711 0.131
Br 0.814 0.419 0.198
Br 0.177 0.955 0.413
Br 0.138 0.616 0.068
Br 0.823 0.038 0.081
Br 0.534 0.516 0.367
Br 0.145 0.279 0.095
Br 0.238 0.284 0.368
Br 0.185 0.573 0.294
Br 0.175 0.988 0.179
Br 0.857 0.380 0.426
Br 0.827 0.011 0.315
Br 0.528 0.150 0.723
Br 0.474 0.848 0.776
Br 0.486 0.841 0.528
Br 0.848 0.720 0.900
Br 0.516 0.153 0.966
Br 0.463 0.498 0.626
Br 0.767 0.714 0.631
Br 0.815 0.423 0.701
Br 0.181 0.964 0.919
Br 0.133 0.617 0.570
Br 0.822 0.036 0.578
Br 0.530 0.507 0.872
Br 0.146 0.282 0.598
Br 0.234 0.288 0.867
Br 0.185 0.581 0.799
Br 0.170 0.987 0.683
Br 0.864 0.384 0.927
Br 0.824 0.011 0.816
Li has 4 or 5 Br at 2.48–2.86 Å; Sc has 6 Br at 2.52–2.78 Å; Al has 4 Br at 2.23–2.35 Å; Pb has 7 Br at 2.89–3.22 Å.
Volume 30.24 Å³/atom. Energy +7.4 meV/atom.

The lowest state's formation energy from the elements is -1.497 eV per atom. It lies at +14.9 meV/atom against the lowest mixture of the competing phases that were tried. At 0 K in this potential, LiScAlPbBr9 is unstable against decomposition into PbBr2, ScBr3 and LiAlBr4. In this potential, at 100, 200, 300, 450 and 600 K LiScAlPbBr9 is unstable, and would split into LiAlBr4, PbBr2 and ScBr3; at 750 K it is unstable, and would split into LiBr, PbBr2, ScBr3 and Al2Br6 gas; at 900 K it is unstable, and would split into LiBr, PbBr2, ScBr3 and AlBr3 gas.
